# Inelastic neutron scattering: Li18ScAlCrGa2FeP12, polymorph F1

The nominal charges in Li18ScAlCrGa2FeP12 are Li +1, Sc +3, Al +3, Cr +3, Ga +3, Fe +3 and P -3.

The phonons here are calculated in the learned interatomic potential that was used for the structure search.

A neutron that creates a phonon loses that phonon's energy, so the scattering at each momentum transfer Q maps the spectrum. For one mode of angular frequency ω and eigenvector e, the strength is |Σ b·exp(−Q·U·Q/2)·(Q·e)/√m|²·(n + 1)·ħ/(2ω). Σ runs over the primitive cell's N atoms, b is the natural element's coherent scattering length in pymatgen's table, U the atom's mean square displacement, m its mass and n the mode's occupation. The dynamical matrix is taken at Q with the atoms' positions in its phases, so e already holds the phase factor through which the atoms interfere. S(Q, E) is the sum of the strengths in an energy bin, averaged over the directions of Q, and divided by N and by the bin's width. Modes under 0.1 THz are left out.

Polymorph F1's values are those of ordering F1-1 (C2, 36 atoms) alone. It stands for 100% of the weight at 300 K, which is its own and that of any other orderings that weren't calculated and are assigned to it. It is periodic, so disorder among the sites isn't included.

## Polymorph F1

The phonons are the learned potential's, from a supercell of 2520 atoms. In each of 40 shells of Q, 0.25 1/Å thick, 100 vectors were drawn at random. The table gives S(Q, E) in thousandths of fm² per meV and atom, averaged over ranges of Q in 1/Å. Empty rows are skipped. Below the optical modes the scattering comes from few of the vectors, and is the least sure. Warming fills the low modes, but its thermal factor also weakens every one-phonon line, so the warm spectrum can lie under the cold one at high energies.

| Energy (meV) | 20 K, Q 0 to 2 | 20 K, Q 2 to 4 | 20 K, Q 4 to 6 | 20 K, Q 6 to 8 | 20 K, Q 8 to 10 | 300 K, Q 2 to 10 |
| --- | --- | --- | --- | --- | --- | --- |
| 0.0 to 1.5 | 0.0 | 0.0 | 0.0 | 1.1 | 0.1 | 2.3 |
| 1.5 to 3.0 | 0.1 | 1.0 | 9.6 | 9.0 | 7.7 | 45.4 |
| 3.0 to 4.5 | 0.4 | 2.4 | 4.1 | 19.0 | 15.9 | 51.9 |
| 4.5 to 6.0 | 0.6 | 4.8 | 9.2 | 7.8 | 17.9 | 40.3 |
| 6.0 to 7.4 | 0.6 | 3.0 | 8.0 | 18.7 | 31.9 | 49.7 |
| 7.4 to 8.9 | 1.0 | 8.5 | 14.8 | 27.4 | 47.6 | 67.8 |
| 8.9 to 10.4 | 1.3 | 9.5 | 23.8 | 44.8 | 56.0 | 81.0 |
| 10.4 to 11.9 | 1.9 | 16.9 | 38.7 | 56.6 | 111.4 | 119.1 |
| 11.9 to 13.4 | 2.5 | 23.0 | 54.2 | 91.3 | 153.7 | 155.9 |
| 13.4 to 14.9 | 2.0 | 16.8 | 45.3 | 72.0 | 120.3 | 113.4 |
| 14.9 to 16.4 | 1.8 | 15.4 | 39.6 | 77.3 | 118.4 | 105.1 |
| 16.4 to 17.9 | 3.1 | 25.7 | 61.8 | 116.3 | 182.6 | 151.5 |
| 17.9 to 19.3 | 1.9 | 15.0 | 37.0 | 65.7 | 103.7 | 81.3 |
| 19.3 to 20.8 | 1.4 | 12.9 | 29.8 | 56.1 | 83.8 | 63.8 |
| 20.8 to 22.3 | 1.3 | 7.1 | 20.4 | 39.8 | 57.8 | 41.3 |
| 22.3 to 23.8 | 1.8 | 11.6 | 27.5 | 58.8 | 84.9 | 57.9 |
| 23.8 to 25.3 | 1.9 | 13.9 | 33.5 | 64.9 | 98.0 | 64.2 |
| 25.3 to 26.8 | 1.4 | 10.3 | 26.5 | 49.5 | 75.0 | 47.1 |
| 26.8 to 28.3 | 1.7 | 12.0 | 30.2 | 52.4 | 79.2 | 49.4 |
| 28.3 to 29.8 | 1.0 | 6.9 | 16.4 | 34.2 | 42.3 | 27.0 |
| 29.8 to 31.3 | 1.4 | 8.5 | 24.3 | 43.2 | 60.3 | 36.0 |
| 31.3 to 32.7 | 1.9 | 9.6 | 26.8 | 50.8 | 68.6 | 40.4 |
| 32.7 to 34.2 | 1.9 | 9.7 | 29.3 | 51.6 | 71.3 | 41.1 |
| 34.2 to 35.7 | 1.5 | 8.8 | 24.8 | 42.2 | 60.3 | 33.7 |
| 35.7 to 37.2 | 1.3 | 8.5 | 23.1 | 37.1 | 55.0 | 30.1 |
| 37.2 to 38.7 | 1.4 | 9.3 | 25.3 | 41.2 | 58.8 | 32.1 |
| 38.7 to 40.2 | 1.3 | 7.9 | 20.3 | 34.8 | 48.8 | 26.0 |
| 40.2 to 41.7 | 1.3 | 9.3 | 23.3 | 38.5 | 54.7 | 29.0 |
| 41.7 to 43.2 | 1.5 | 10.3 | 26.6 | 41.6 | 59.0 | 31.3 |
| 43.2 to 44.6 | 1.3 | 7.6 | 19.2 | 32.7 | 47.0 | 23.7 |
| 44.6 to 46.1 | 1.2 | 9.0 | 21.6 | 37.7 | 52.7 | 26.6 |
| 46.1 to 47.6 | 0.9 | 6.8 | 17.1 | 29.7 | 39.7 | 20.5 |
| 47.6 to 49.1 | 1.0 | 6.9 | 16.1 | 28.1 | 40.1 | 19.7 |
| 49.1 to 50.6 | 0.9 | 6.3 | 14.8 | 24.2 | 34.0 | 17.1 |
| 50.6 to 52.1 | 1.2 | 6.9 | 16.0 | 29.4 | 41.6 | 20.5 |
| 52.1 to 53.6 | 0.9 | 4.5 | 11.8 | 22.3 | 30.9 | 15.0 |
| 53.6 to 55.1 | 0.4 | 2.6 | 7.6 | 13.1 | 17.7 | 8.7 |
| 55.1 to 56.6 | 0.4 | 2.6 | 6.5 | 10.5 | 14.0 | 7.1 |
| 56.6 to 58.0 | 0.1 | 0.3 | 0.8 | 1.4 | 2.0 | 0.9 |

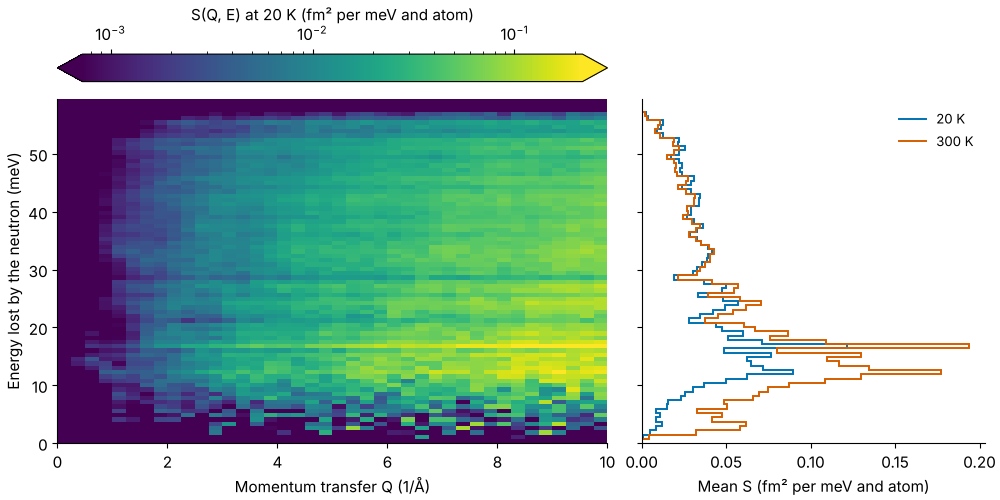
The coherent one-phonon scattering by a powder of F1 at 20 K (left, on a logarithmic scale), and its mean over Q from 2 to 10 1/Å at two temperatures (right). The speckle comes from sampling 100 vectors in each shell of Q.

These are the peaks of the mean spectrum at 20 K. A peak is a bin, 0.74 meV wide, that stands over three combined standard errors above the dip between it and any higher one. The search starts after the first bin that lies wholly above 0.1 THz, and at most the ten highest are listed.

| Energy (meV) | THz | S (fm² per meV and atom) | Standard error of S over ten batches of directions |
| --- | --- | --- | --- |
| 12.3 | 2.97 | 0.0894 | ±0.0038 |
| 15.3 | 3.69 | 0.0763 | ±0.0029 |
| 16.7 | 4.05 | 0.1217 | ±0.0011 |
| 19.0 | 4.59 | 0.0599 | ±0.0014 |
| 24.2 | 5.85 | 0.0570 | ±0.0011 |
| 27.2 | 6.57 | 0.0501 | ±0.0009 |
| 33.1 | 8.01 | 0.0417 | ±0.0008 |
| 37.6 | 9.09 | 0.0361 | ±0.0005 |
| 42.8 | 10.35 | 0.0346 | ±0.0005 |
| 45.8 | 11.07 | 0.0310 | ±0.0006 |

## Limits

The bars cover the sampling alone. Incoherent scattering, absorption, scattering by several phonons and the modes' widths are left out, as is which Q and E an instrument can reach. No separate long-range electric term is added to the phonons, so the splitting of longitudinal from transverse optical modes is missing at Γ and rough near it. The potential has no spins, and magnetic scattering is left out.
